# Local structure and the atoms' vibrations: Mn2Cu2Sn2O9, polymorph F1

The nominal charges in Mn2Cu2Sn2O9 are Mn +4, Cu +1, Sn +4 and O -2.

The phonons here are calculated in the learned interatomic potential that was used for the structure search.

Total scattering and X-ray absorption fine structure see distances between atoms, blurred by vibration. Neighbours tend to move together, so the blur is less than their separate motions would give. For two atoms joined by the unit vector d, the mean square relative displacement is σ² = d·U₁·d + d·U₂·d − 2⟨(d·u₁)(d·u₂)⟩, where U is an atom's own mean square displacement and the last term is summed over all the phonons with their phases.

Polymorph F1's values are those of ordering F1-1 (P-1, 30 atoms) alone. It stands for 100% of the weight at 300 K, which is its own and that of any other orderings that weren't calculated and are assigned to it. It is periodic, so disorder among the sites isn't included.

## Polymorph F1

The phonons are the learned potential's, from a supercell of 3540 atoms and a mesh of 10×8×8 wave vectors. Distances are those of its static structure, with no thermal expansion.

### Near contacts

Each row is a set of contacts that symmetry makes equal, in the first shell of its two elements. Two elements are listed if their shortest distance is within 1.25 times the larger of their nearest-neighbour distances. A shell ends at the widest gap in their distances that begins within 1.35 times the shortest. σ² is in Å². The last column is the share of the two atoms' separate motion at 300 K that their moving together removes.

| Pair | Length (Å) | In the primitive cell | σ² at 20 K | σ² at 100 K | σ² at 200 K | σ² at 300 K | σ² at 450 K | σ² at 600 K | Correlation |
| --- | --- | --- | --- | --- | --- | --- | --- | --- | --- |
| Mn–O | 1.867 | 2 | 0.0023 | 0.0023 | 0.0024 | 0.0027 | 0.0033 | 0.0041 | 61% |
| Mn–O | 1.876 | 2 | 0.0024 | 0.0024 | 0.0025 | 0.0028 | 0.0034 | 0.0042 | 64% |
| Mn–O | 1.891 | 2 | 0.0025 | 0.0025 | 0.0026 | 0.0029 | 0.0036 | 0.0045 | 60% |
| Mn–O | 1.898 | 2 | 0.0023 | 0.0023 | 0.0025 | 0.0028 | 0.0035 | 0.0043 | 57% |
| Mn–O | 1.928 | 2 | 0.0025 | 0.0025 | 0.0027 | 0.0031 | 0.0039 | 0.0048 | 56% |
| Mn–O | 1.937 | 2 | 0.0026 | 0.0027 | 0.0029 | 0.0034 | 0.0043 | 0.0053 | 57% |
| Mn–O | 1.948 | 2 | 0.0027 | 0.0027 | 0.0030 | 0.0035 | 0.0044 | 0.0055 | 53% |
| Mn–O | 1.969 | 2 | 0.0028 | 0.0029 | 0.0031 | 0.0037 | 0.0047 | 0.0059 | 52% |
| Mn–O | 2.116 | 2 | 0.0033 | 0.0035 | 0.0041 | 0.0051 | 0.0068 | 0.0087 | 44% |
| Mn–O | 2.242 | 2 | 0.0043 | 0.0046 | 0.0059 | 0.0076 | 0.0106 | 0.0137 | 30% |
| Mn–O | 2.273 | 2 | 0.0046 | 0.0051 | 0.0068 | 0.0091 | 0.0128 | 0.0166 | 24% |
| Mn–O | 2.276 | 2 | 0.0046 | 0.0049 | 0.0063 | 0.0082 | 0.0115 | 0.0149 | 24% |
| Cu–O | 1.886 | 2 | 0.0023 | 0.0023 | 0.0025 | 0.0029 | 0.0036 | 0.0045 | 59% |
| Cu–O | 1.926 | 2 | 0.0027 | 0.0027 | 0.0029 | 0.0034 | 0.0044 | 0.0054 | 61% |
| Cu–O | 1.927 | 2 | 0.0027 | 0.0027 | 0.0030 | 0.0035 | 0.0045 | 0.0056 | 58% |
| Cu–O | 1.940 | 2 | 0.0028 | 0.0028 | 0.0031 | 0.0036 | 0.0046 | 0.0058 | 57% |
| Cu–O | 2.025 | 2 | 0.0034 | 0.0036 | 0.0043 | 0.0053 | 0.0072 | 0.0092 | 47% |
| Cu–O | 2.056 | 2 | 0.0039 | 0.0045 | 0.0061 | 0.0081 | 0.0113 | 0.0147 | 32% |
| Cu–O | 2.068 | 2 | 0.0034 | 0.0037 | 0.0046 | 0.0058 | 0.0079 | 0.0102 | 36% |
| Cu–O | 2.202 | 2 | 0.0063 | 0.0079 | 0.0122 | 0.0170 | 0.0247 | 0.0326 | 8% |
| Cu–O | 2.207 | 2 | 0.0059 | 0.0085 | 0.0137 | 0.0195 | 0.0284 | 0.0375 | 4% |
| Cu–O | 2.412 | 2 | 0.0058 | 0.0070 | 0.0103 | 0.0143 | 0.0206 | 0.0270 | 8% |
| Sn–O | 1.969 | 2 | 0.0019 | 0.0019 | 0.0020 | 0.0022 | 0.0027 | 0.0033 | 67% |
| Sn–O | 2.008 | 2 | 0.0021 | 0.0021 | 0.0023 | 0.0026 | 0.0032 | 0.0039 | 63% |
| Sn–O | 2.030 | 2 | 0.0021 | 0.0022 | 0.0024 | 0.0027 | 0.0034 | 0.0042 | 62% |
| Sn–O | 2.030 | 2 | 0.0022 | 0.0022 | 0.0024 | 0.0027 | 0.0034 | 0.0042 | 62% |
| Sn–O | 2.061 | 2 | 0.0023 | 0.0024 | 0.0027 | 0.0032 | 0.0041 | 0.0051 | 56% |
| Sn–O | 2.084 | 2 | 0.0024 | 0.0025 | 0.0028 | 0.0033 | 0.0042 | 0.0053 | 52% |
| Sn–O | 2.094 | 2 | 0.0025 | 0.0025 | 0.0029 | 0.0035 | 0.0045 | 0.0056 | 54% |
| Sn–O | 2.104 | 2 | 0.0027 | 0.0028 | 0.0033 | 0.0039 | 0.0052 | 0.0066 | 55% |
| Sn–O | 2.111 | 2 | 0.0027 | 0.0028 | 0.0032 | 0.0038 | 0.0051 | 0.0064 | 50% |
| Sn–O | 2.121 | 2 | 0.0026 | 0.0027 | 0.0032 | 0.0039 | 0.0051 | 0.0065 | 47% |
| Sn–O | 2.123 | 2 | 0.0027 | 0.0028 | 0.0032 | 0.0039 | 0.0051 | 0.0064 | 50% |
| Sn–O | 2.130 | 2 | 0.0028 | 0.0029 | 0.0033 | 0.0040 | 0.0053 | 0.0068 | 51% |

Where a shell is narrow, a measurement sees its thermal σ² and the static variance of its lengths added together. By kind, and split at any gap of over 0.2 Å, these are:

| Pair | Contacts in the primitive cell | Mean length (Å) | Static variance (Å²) | Thermal σ² at 20 K (Å²) | At 300 K | Range of lengths (Å) | Range of σ² at 300 K |
| --- | --- | --- | --- | --- | --- | --- | --- |
| Mn–O | 24 | 2.018 | 0.0239 | 0.0031 | 0.0046 | 1.867 to 2.276 | 0.0027 to 0.0091 |
| Cu–O from 1.89 Å | 18 | 2.026 | 0.0126 | 0.0037 | 0.0077 | 1.886 to 2.207 | 0.0029 to 0.0195 |
| Cu–O from 2.41 Å | 2 | 2.412 | 0.0000 | 0.0058 | 0.0143 | 2.412 to 2.412 | 0.0143 to 0.0143 |
| Sn–O | 24 | 2.072 | 0.0025 | 0.0024 | 0.0033 | 1.969 to 2.130 | 0.0022 to 0.0040 |

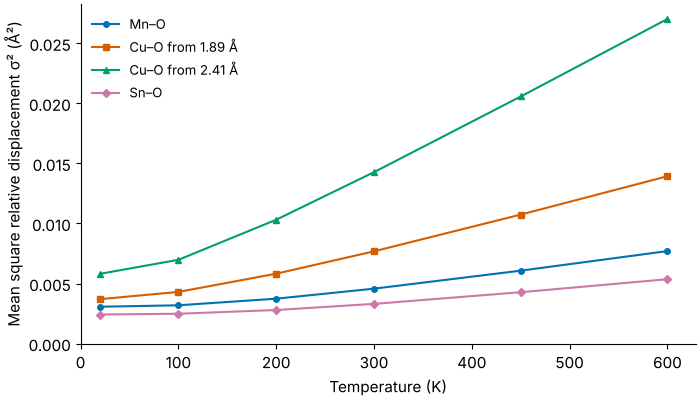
The mean σ² of each kind of near contact in F1. A stiff bond has a small value that rises slowly.

### Pair distribution

Every pair within 13.5 Å adds a Gaussian of variance σ² at its distance. With ρᵢⱼ(r) the pairs of two elements per Å and per atom, each counted from both of its atoms, ρ the atoms per Å³ and w an element's weight, G(r) = Σ wᵢ·wⱼ·ρᵢⱼ(r)/(⟨w⟩²·r) − 4πr·ρ. Here ρ = 1/10.850. For X-rays w is taken as the atomic number, and for neutrons it is the natural element's scattering length in pymatgen's table. That length is negative for Mn, whose pairs with the other elements give negative peaks. At 300 K, in 1/Å²:

| r (Å) | X-rays | neutrons |
| --- | --- | --- |
| 1.20 | −1.39 | −1.39 |
| 1.30 | −1.51 | −1.51 |
| 1.40 | −1.62 | −1.62 |
| 1.50 | −1.74 | −1.74 |
| 1.60 | −1.85 | −1.85 |
| 1.70 | −1.96 | −1.97 |
| 1.80 | −1.43 | −2.24 |
| 1.90 | 1.41 | −1.07 |
| 2.00 | 2.80 | 3.78 |
| 2.10 | 2.79 | 4.67 |
| 2.20 | −0.59 | −0.69 |
| 2.30 | −1.96 | −2.49 |
| 2.40 | −2.41 | −2.18 |
| 2.50 | −2.62 | −1.43 |
| 2.60 | −2.67 | −0.61 |
| 2.70 | −2.41 | 0.47 |
| 2.80 | −1.70 | 1.99 |
| 2.90 | −0.25 | 3.55 |
| 3.00 | 2.66 | 5.42 |
| 3.10 | 0.49 | 3.54 |
| 3.20 | 1.18 | 1.29 |
| 3.30 | 1.75 | −0.26 |
| 3.40 | 3.37 | −0.99 |
| 3.50 | 4.37 | −1.14 |
| 3.60 | 3.68 | −2.22 |
| 3.70 | 1.67 | −2.25 |
| 3.80 | 1.23 | −0.52 |
| 3.90 | −0.01 | 0.32 |
| 4.00 | −1.13 | 0.23 |
| 4.10 | −2.02 | −0.68 |
| 4.20 | −2.59 | −2.52 |
| 4.30 | −1.37 | −2.95 |
| 4.40 | −1.00 | −1.98 |
| 4.50 | −1.77 | −0.90 |
| 4.60 | −0.87 | 0.08 |
| 4.70 | −0.26 | 1.67 |
| 4.80 | −0.81 | 2.68 |
| 4.90 | −1.50 | 1.75 |
| 5.00 | −1.56 | 0.49 |
| 5.10 | −1.41 | 0.01 |
| 5.20 | −0.84 | 0.19 |
| 5.30 | −0.09 | 0.33 |
| 5.40 | 1.26 | 0.45 |
| 5.50 | 3.14 | 1.36 |
| 5.60 | 2.23 | 1.06 |
| 5.70 | 0.28 | −1.22 |
| 5.80 | −0.78 | −1.56 |
| 5.90 | 0.01 | −0.27 |
| 6.00 | 1.91 | 0.28 |
| 6.10 | 0.91 | −0.69 |
| 6.20 | 0.62 | −1.44 |
| 6.30 | 0.96 | −1.65 |
| 6.40 | 0.85 | −1.52 |
| 6.50 | 0.77 | −1.32 |
| 6.60 | −0.02 | −0.66 |
| 6.70 | −0.50 | −0.32 |
| 6.80 | −0.73 | −0.32 |
| 6.90 | −0.82 | −0.28 |
| 7.00 | −0.34 | −0.77 |
| 7.10 | 0.14 | −0.02 |
| 7.20 | −0.51 | 1.64 |
| 7.30 | −0.59 | 2.86 |
| 7.40 | −0.11 | 3.41 |
| 7.50 | −1.01 | 1.89 |
| 7.60 | −0.97 | 0.04 |
| 7.70 | −1.22 | −0.96 |
| 7.80 | −2.27 | −1.16 |
| 7.90 | −2.31 | −1.21 |
| 8.00 | −1.32 | −0.95 |

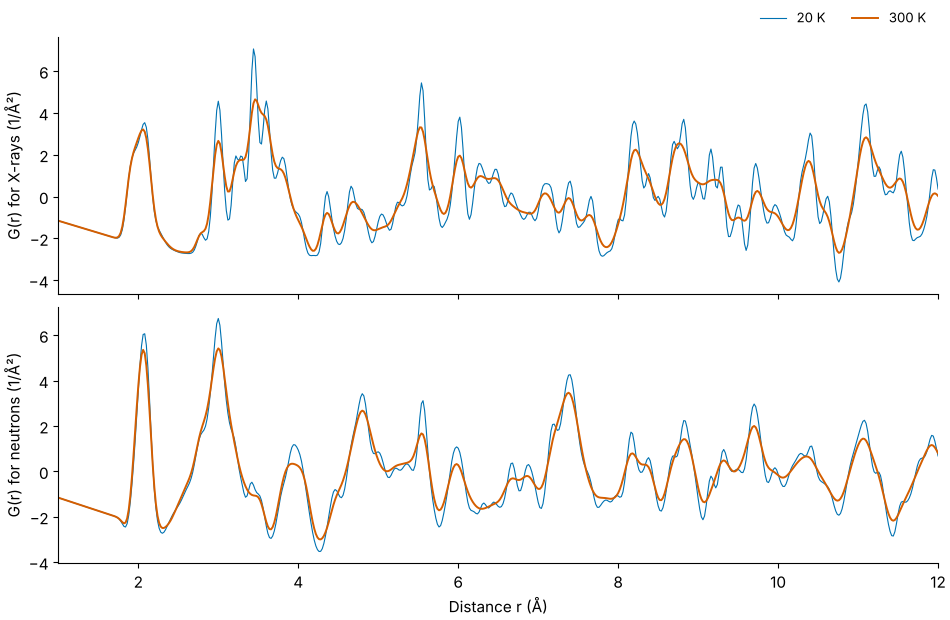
The reduced pair distribution function of F1 at 20 and 300 K, weighted for X-rays and for neutrons. The peaks' widths come from harmonic vibration alone, with no instrument's blur.

### Kinetic energies and isotopes

An atom's kinetic energy K is half of its share of every mode's energy, and its mean force constant is its mass times its mean square angular frequency. K exceeds the classical 3kT/2 by an amount that, when hot, goes as the force constant over the mass, so among one element's sites the stiffest draws the heavy isotopes most. Modes too soft to count elsewhere are given their classical energy here. For a nominal isotope one unit heavier than the element's mean mass m, whether or not it has one, ln β = (K/kT − 3/2)/(m + 1), to first order in the mass. For the first site below at 300 K that is (55.382/25.852 − 1.5)/(16.00 + 1) = 37.78×10⁻³. Between two phases at equilibrium the difference of their 1000 ln β is the vibrational part of the fractionation, per thousand. In the heaviest elements the nucleus's size matters more.

| Element | Atoms | Nearest neighbour (Å) | K at 20 K (meV) | K at 300 K | K at 600 K | Force constant (N/m) | 1000 ln β at 300 K | At 600 K |
| --- | --- | --- | --- | --- | --- | --- | --- | --- |
| O | 2 | 1.867 | 42.595 | 55.382 | 86.701 | 241 | 37.78 | 10.40 |
| O | 2 | 1.876 | 43.552 | 55.006 | 86.338 | 230 | 36.93 | 9.99 |
| O | 2 | 1.886 | 43.516 | 55.437 | 86.653 | 239 | 37.91 | 10.35 |
| O | 2 | 1.969 | 42.560 | 54.316 | 85.947 | 219 | 35.36 | 9.55 |
| O | 2 | 1.928 | 45.395 | 56.215 | 87.043 | 248 | 39.68 | 10.79 |
| O | 2 | 1.937 | 41.985 | 54.127 | 85.857 | 217 | 34.93 | 9.44 |
| O | 2 | 1.926 | 43.695 | 54.682 | 86.094 | 222 | 36.19 | 9.71 |
| O | 2 | 1.927 | 42.594 | 53.992 | 85.701 | 212 | 34.62 | 9.27 |
| O | 2 | 1.898 | 43.417 | 55.753 | 86.876 | 245 | 38.63 | 10.60 |
| Mn | 2 | 1.867 | 27.705 | 46.353 | 81.562 | 356 | 5.24 | 1.39 |
| Mn | 1 | 1.876 | 26.525 | 46.149 | 81.475 | 349 | 5.10 | 1.36 |
| Mn | 1 | 1.891 | 26.859 | 46.147 | 81.462 | 348 | 5.10 | 1.35 |
| Cu | 2 | 1.926 | 16.842 | 42.027 | 79.243 | 172 | 1.95 | 0.51 |
| Cu | 2 | 1.886 | 19.365 | 42.787 | 79.644 | 214 | 2.40 | 0.63 |
| Sn | 2 | 1.969 | 19.302 | 42.781 | 79.640 | 398 | 1.29 | 0.34 |
| Sn | 2 | 2.008 | 19.330 | 42.808 | 79.655 | 401 | 1.30 | 0.34 |

## Limits

As a test, six supercells were drawn from the harmonic phonons' own distribution of displacements, with zero-point motion. This is the rms force that the harmonic constants miss in them, as a share of the whole, at the first of 100, 300 and 600 K where it passes 40%. The test's supercell is smaller than the phonons', and has harmonic constants of its own. A large share need not shift an element's mean frequency much.

| T (K) | All atoms of F1 | O | Mn | Cu | Sn |
| --- | --- | --- | --- | --- | --- |
| 600 | 35% | 34% | 25% | 54% | 30% |

The motion is harmonic, so the peaks are symmetric. These values have no error bar of their own. The potential has no spins, so magnetic order, its heat capacity and its coupling to the lattice are left out. For Cu in F1 54% of the rms force isn't harmonic at 600 K, so that element's motion is rough from there. No separate long-range electric term is added to the phonons, so the splitting of longitudinal from transverse optical modes is missing at Γ and rough near it.
